# Molecular dynamics: survival, melting and thermal motion: LuGa2W3, polymorph S1 (part 2 of 2)

Calculated in a learned interatomic potential, except where DFT or a functional is named.

LuGa2W3 is treated as an alloy, with no charges.

## Thermal motion

The mean squared displacement of Lu, in Å²:

| Time (ps) | 300 K | 775 K | 1250 K | 1700 K | 2175 K |
| --- | --- | --- | --- | --- | --- |
| 0.05 | 0.010 | 0.026 | 0.042 | 0.058 | 0.072 |
| 0.10 | 0.030 | 0.080 | 0.128 | 0.180 | 0.225 |
| 0.15 | 0.045 | 0.119 | 0.194 | 0.279 | 0.355 |
| 0.26 | 0.042 | 0.114 | 0.196 | 0.302 | 0.410 |
| 0.46 | 0.016 | 0.053 | 0.104 | 0.169 | 0.271 |
| 0.77 | 0.032 | 0.093 | 0.158 | 0.241 | 0.306 |
| 1.33 | 0.024 | 0.074 | 0.141 | 0.219 | 0.294 |
| 2.29 | 0.025 | 0.077 | 0.131 | 0.215 | 0.290 |
| 3.98 | 0.031 | 0.075 | 0.136 | 0.200 | 0.289 |
| 6.02 | 0.028 | 0.082 | 0.138 | 0.208 | 0.298 |
| 8.01 | 0.028 | 0.082 | 0.137 | 0.209 | 0.283 |
| 10.00 | 0.027 | 0.081 | 0.134 | 0.207 | 0.275 |
| 11.98 | 0.028 | 0.077 | 0.132 | 0.210 | 0.284 |
| 13.97 | 0.028 | 0.080 | 0.139 | 0.206 | 0.300 |
| 16.01 | 0.030 | 0.076 | 0.130 | 0.222 | 0.289 |

The mean squared displacement of W, in Å²:

| Time (ps) | 300 K | 775 K | 1250 K | 1700 K | 2175 K |
| --- | --- | --- | --- | --- | --- |
| 0.05 | 0.009 | 0.023 | 0.037 | 0.051 | 0.066 |
| 0.10 | 0.020 | 0.053 | 0.087 | 0.127 | 0.171 |
| 0.15 | 0.018 | 0.051 | 0.089 | 0.137 | 0.200 |
| 0.26 | 0.012 | 0.035 | 0.059 | 0.088 | 0.144 |
| 0.46 | 0.010 | 0.033 | 0.062 | 0.097 | 0.160 |
| 0.77 | 0.013 | 0.035 | 0.060 | 0.093 | 0.139 |
| 1.33 | 0.013 | 0.036 | 0.064 | 0.097 | 0.147 |
| 2.29 | 0.012 | 0.036 | 0.059 | 0.099 | 0.147 |
| 3.98 | 0.014 | 0.035 | 0.063 | 0.095 | 0.141 |
| 6.02 | 0.013 | 0.038 | 0.067 | 0.096 | 0.144 |
| 8.01 | 0.014 | 0.042 | 0.061 | 0.096 | 0.144 |
| 10.00 | 0.012 | 0.038 | 0.062 | 0.097 | 0.140 |
| 11.98 | 0.013 | 0.038 | 0.061 | 0.099 | 0.147 |
| 13.97 | 0.013 | 0.037 | 0.066 | 0.097 | 0.152 |
| 16.01 | 0.013 | 0.035 | 0.066 | 0.097 | 0.144 |

U is the variance of an atom's position along one direction, for the atoms that kept to one site, with their mean position over each picosecond within 1 Å of it, and B = 8π²U is the thermal factor that diffraction would measure. Their errors are from the scatter among copies of one site, and from how far the run was off its temperature, and are doubled, since the copies don't move independently. The counts and the furthest move compare an atom's mean position in the last picosecond with that in the first, so they leave out vibration and fast turning. D is a sixth of the slope of the mean squared displacement, between a tenth and four tenths of the run. It is resolved if it's over three times its error, from resampling the atoms, and ten atoms went beyond 2 Å, or if it's over twice its error and five went beyond 6 Å. The element then diffuses if two went beyond 6 Å, and otherwise D is an upper limit. Short of that, it changes place if any atom went beyond 2 Å, and strays if over a quarter of its atoms didn't keep to one site. Otherwise it vibrates, off its site if half its atoms ended over 0.5 Å from any.

| T (K) | Element | Atoms | Kept one site | Median from a site (Å) | U (Å²) | B (Å²) | Over 2 Å | Over 6 Å | Furthest (Å) | D (cm²/s) | Verdict |
| --- | --- | --- | --- | --- | --- | --- | --- | --- | --- | --- | --- |
| 300 | Ga | 72 | 72 | 0.01 | 0.0058 ± 0.0001 | 0.46 ± 0.01 | 0 | 0 | 0.1 | not resolved | vibrates |
| 300 | Lu | 36 | 36 | 0.01 | 0.0048 ± 0.0002 | 0.38 ± 0.01 | 0 | 0 | 0.0 | not resolved | vibrates |
| 300 | W | 108 | 108 | 0.01 | 0.0022 ± 0.0001 | 0.17 ± 0.01 | 0 | 0 | 0.0 | not resolved | vibrates |
| 775 | Ga | 72 | 72 | 0.24 | 0.0181 ± 0.0005 | 1.43 ± 0.04 | 0 | 0 | 0.5 | not resolved | vibrates |
| 775 | Lu | 36 | 36 | 0.02 | 0.0132 ± 0.0005 | 1.05 ± 0.04 | 0 | 0 | 0.1 | not resolved | vibrates |
| 775 | W | 108 | 108 | 0.02 | 0.0062 ± 0.0002 | 0.49 ± 0.01 | 0 | 0 | 0.0 | not resolved | vibrates |
| 1250 | Ga | 72 | 72 | 0.10 | 0.0336 ± 0.0011 | 2.65 ± 0.09 | 0 | 0 | 0.3 | not resolved | vibrates |
| 1250 | Lu | 36 | 36 | 0.04 | 0.0227 ± 0.0008 | 1.79 ± 0.07 | 0 | 0 | 0.1 | not resolved | vibrates |
| 1250 | W | 108 | 108 | 0.03 | 0.0106 ± 0.0003 | 0.83 ± 0.03 | 0 | 0 | 0.1 | not resolved | vibrates |
| 1700 | Ga | 72 | 72 | 0.14 | 0.0492 ± 0.0008 | 3.88 ± 0.06 | 0 | 0 | 0.4 | not resolved | vibrates |
| 1700 | Lu | 36 | 36 | 0.04 | 0.0345 ± 0.0008 | 2.73 ± 0.07 | 0 | 0 | 0.1 | not resolved | vibrates |
| 1700 | W | 108 | 108 | 0.03 | 0.0158 ± 0.0002 | 1.25 ± 0.01 | 0 | 0 | 0.1 | not resolved | vibrates |
| 2175 | Ga | 72 | 61 | 0.13 | 0.0644 ± 0.0016 | 5.09 ± 0.12 | 11 | 0 | 4.4 | at most 1.28e-6 ± 3.64e-7 | changes place |
| 2175 | Lu | 36 | 36 | 0.08 | 0.0481 ± 0.0013 | 3.80 ± 0.11 | 0 | 0 | 0.3 | not resolved | vibrates |
| 2175 | W | 108 | 108 | 0.05 | 0.0240 ± 0.0004 | 1.89 ± 0.03 | 0 | 0 | 0.1 | not resolved | vibrates |

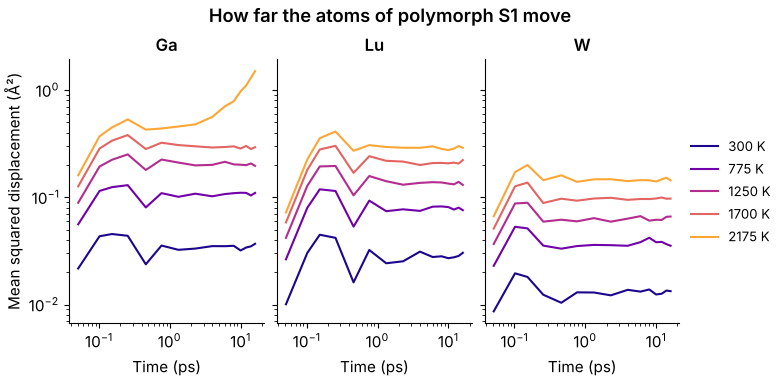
Each element's mean squared displacement against time in polymorph S1, with no defects put in. A level line is bounded motion, such as vibration or a group's turning, and one that keeps rising is hopping, diffusion or the sliding of layers or chains.

## Radial distributions

g(r) is the density of one element's atoms at a distance r from another's, over their mean density. It was gathered in the mean cell in steps of 0.05 Å, and is printed in steps of 0.1 Å from the first that isn't empty.

At 300 K:

| r (Å) | Ga–Ga | Ga–Lu | Ga–W | Lu–Lu | Lu–W | W–W |
| --- | --- | --- | --- | --- | --- | --- |
| 2.25 | 0.01 | 0 | 0 | 0 | 0 | 0 |
| 2.35 | 0.35 | 0 | 0 | 0 | 0 | 0 |
| 2.45 | 4.59 | 0 | 0.38 | 0 | 0 | 0 |
| 2.55 | 6.44 | 0 | 2.59 | 0 | 0 | 0.12 |
| 2.65 | 2.23 | 0.02 | 1.17 | 0 | 0 | 4.21 |
| 2.75 | 1.02 | 1.17 | 0.77 | 0 | 0 | 13.92 |
| 2.85 | 0.64 | 8.41 | 1.76 | 0 | 0 | 5.66 |
| 2.95 | 0.32 | 12.58 | 0.83 | 0 | 0.04 | 1.02 |
| 3.05 | 0.24 | 7.79 | 0.06 | 0.01 | 0.60 | 2.82 |
| 3.15 | 0.68 | 4.73 | 0 | 1.33 | 2.21 | 2.42 |
| 3.25 | 1.24 | 4.28 | 0 | 6.65 | 2.04 | 4.34 |
| 3.35 | 1.17 | 3.52 | 0 | 6.53 | 0.49 | 2.20 |
| 3.45 | 0.56 | 1.61 | 0 | 0.75 | 0.22 | 0.19 |
| 3.55 | 0.22 | 0.34 | 0 | 0.01 | 1.04 | 0 |
| 3.65 | 0.27 | 0.03 | 0 | 0 | 1.69 | 0 |
| 3.75 | 0.55 | 0 | 0 | 0 | 1.01 | 0 |
| 3.85 | 1.16 | 0 | 0 | 0 | 0.22 | 0 |
| 3.95 | 1.88 | 0 | 0.03 | 0 | 0.01 | 0 |
| 4.05 | 2.40 | 0 | 0.26 | 0.01 | 0 | 0 |
| 4.15 | 3.26 | 0 | 0.48 | 0.11 | 0 | 0 |
| 4.25 | 3.82 | 0 | 0.71 | 0.77 | 0 | 0.07 |
| 4.35 | 3.28 | 0 | 1.36 | 2.43 | 0 | 1.50 |
| 4.45 | 2.24 | 0 | 0.76 | 3.39 | 0 | 4.20 |
| 4.55 | 0.89 | 0 | 0.21 | 1.82 | 0 | 3.39 |
| 4.65 | 0.14 | 0 | 0.33 | 1.73 | 0.01 | 1.60 |
| 4.75 | 0.02 | 0 | 0.73 | 2.36 | 0.27 | 0.16 |
| 4.85 | 0.07 | 0 | 1.66 | 2.14 | 1.72 | 0.01 |
| 4.95 | 0.63 | 0 | 1.66 | 0.84 | 2.47 | 0.22 |
| 5.05 | 1.81 | 0.04 | 1.07 | 0.13 | 1.03 | 1.02 |
| 5.15 | 2.52 | 0.38 | 1.13 | 0.01 | 0.18 | 2.45 |
| 5.25 | 1.86 | 1.73 | 1.17 | 0.06 | 0.11 | 3.27 |
| 5.35 | 1.23 | 4.27 | 0.90 | 0.75 | 0.77 | 3.73 |
| 5.45 | 1.85 | 6.01 | 0.41 | 3.83 | 1.73 | 5.12 |
| 5.55 | 2.05 | 4.35 | 0.16 | 4.69 | 1.50 | 3.03 |
| 5.65 | 1.16 | 1.67 | 0.29 | 2.84 | 1.71 | 0.45 |
| 5.75 | 0.71 | 0.98 | 0.34 | 3.50 | 1.84 | 0.01 |
| 5.85 | 1.05 | 1.17 | 0.25 | 3.42 | 1.16 | 0 |
| 5.95 | 1.21 | 0.84 | 0.47 | 1.43 | 0.80 | 0 |

At 775 K:

| r (Å) | Ga–Ga | Ga–Lu | Ga–W | Lu–Lu | Lu–W | W–W |
| --- | --- | --- | --- | --- | --- | --- |
| 2.15 | 0.01 | 0 | 0 | 0 | 0 | 0 |
| 2.25 | 0.17 | 0 | 0 | 0 | 0 | 0 |
| 2.35 | 1.37 | 0 | 0.05 | 0 | 0 | 0 |
| 2.45 | 3.90 | 0 | 0.71 | 0 | 0 | 0.04 |
| 2.55 | 4.43 | 0.05 | 1.76 | 0 | 0 | 0.96 |
| 2.65 | 2.75 | 0.51 | 1.57 | 0 | 0 | 5.42 |
| 2.75 | 1.34 | 2.98 | 1.07 | 0 | 0 | 9.44 |
| 2.85 | 0.72 | 7.12 | 1.17 | 0 | 0.04 | 6.52 |
| 2.95 | 0.57 | 9.39 | 0.85 | 0.05 | 0.21 | 2.92 |
| 3.05 | 0.54 | 8.27 | 0.32 | 0.52 | 0.78 | 2.43 |
| 3.15 | 0.78 | 5.99 | 0.08 | 2.16 | 1.41 | 2.86 |
| 3.25 | 1.04 | 4.30 | 0.01 | 4.70 | 1.59 | 3.31 |
| 3.35 | 1.05 | 2.96 | 0 | 4.46 | 1.01 | 2.23 |
| 3.45 | 0.76 | 1.68 | 0 | 2.69 | 0.77 | 0.80 |
| 3.55 | 0.48 | 0.93 | 0 | 0.66 | 0.86 | 0.16 |
| 3.65 | 0.57 | 0.41 | 0 | 0.09 | 1.13 | 0.02 |
| 3.75 | 0.66 | 0.07 | 0 | 0 | 0.97 | 0 |
| 3.85 | 1.12 | 0.03 | 0.01 | 0 | 0.52 | 0 |
| 3.95 | 1.62 | 0 | 0.08 | 0.06 | 0.20 | 0 |
| 4.05 | 2.21 | 0 | 0.27 | 0.13 | 0.05 | 0 |
| 4.15 | 2.87 | 0 | 0.50 | 0.51 | 0.01 | 0.04 |
| 4.25 | 3.11 | 0 | 0.76 | 1.12 | 0 | 0.41 |
| 4.35 | 2.99 | 0 | 0.90 | 2.11 | 0 | 1.70 |
| 4.45 | 2.33 | 0 | 0.78 | 2.12 | 0 | 3.11 |
| 4.55 | 1.36 | 0 | 0.48 | 2.38 | 0.01 | 3.05 |
| 4.65 | 0.63 | 0 | 0.47 | 2.00 | 0.12 | 1.85 |
| 4.75 | 0.34 | 0.01 | 0.84 | 1.87 | 0.52 | 0.68 |
| 4.85 | 0.37 | 0.02 | 1.31 | 1.65 | 1.23 | 0.21 |
| 4.95 | 0.79 | 0.08 | 1.48 | 1.00 | 1.64 | 0.39 |
| 5.05 | 1.28 | 0.29 | 1.26 | 0.61 | 1.33 | 1.06 |
| 5.15 | 1.71 | 0.86 | 1.11 | 0.32 | 0.66 | 2.19 |
| 5.25 | 1.79 | 1.84 | 1.03 | 0.62 | 0.49 | 3.07 |
| 5.35 | 1.88 | 3.23 | 0.88 | 1.44 | 0.76 | 3.73 |
| 5.45 | 1.87 | 4.23 | 0.55 | 2.85 | 1.18 | 4.10 |
| 5.55 | 1.72 | 4.03 | 0.33 | 3.46 | 1.49 | 3.10 |
| 5.65 | 1.42 | 2.90 | 0.28 | 3.47 | 1.64 | 1.34 |
| 5.75 | 1.11 | 1.79 | 0.31 | 3.32 | 1.57 | 0.32 |
| 5.85 | 1.01 | 1.11 | 0.37 | 2.62 | 1.33 | 0.04 |
| 5.95 | 0.98 | 0.76 | 0.50 | 1.73 | 0.93 | 0.01 |

At 1250 K:

| r (Å) | Ga–Ga | Ga–Lu | Ga–W | Lu–Lu | Lu–W | W–W |
| --- | --- | --- | --- | --- | --- | --- |
| 2.05 | 0.01 | 0 | 0 | 0 | 0 | 0 |
| 2.15 | 0.05 | 0 | 0 | 0 | 0 | 0 |
| 2.25 | 0.47 | 0 | 0.01 | 0 | 0 | 0 |
| 2.35 | 1.65 | 0 | 0.11 | 0 | 0 | 0.01 |
| 2.45 | 3.16 | 0 | 0.71 | 0 | 0 | 0.21 |
| 2.55 | 3.71 | 0.19 | 1.49 | 0 | 0 | 1.60 |
| 2.65 | 2.72 | 1.10 | 1.56 | 0 | 0 | 5.29 |
| 2.75 | 1.54 | 3.62 | 1.25 | 0 | 0.01 | 7.72 |
| 2.85 | 0.96 | 6.34 | 1.05 | 0.02 | 0.07 | 6.46 |
| 2.95 | 0.74 | 7.88 | 0.77 | 0.18 | 0.36 | 3.85 |
| 3.05 | 0.72 | 7.64 | 0.44 | 0.69 | 0.67 | 2.76 |
| 3.15 | 0.83 | 6.27 | 0.18 | 2.32 | 1.17 | 2.86 |
| 3.25 | 0.95 | 4.67 | 0.04 | 3.59 | 1.24 | 2.85 |
| 3.35 | 0.99 | 3.06 | 0.01 | 4.03 | 1.18 | 2.12 |
| 3.45 | 0.89 | 2.00 | 0 | 2.65 | 0.97 | 1.10 |
| 3.55 | 0.84 | 1.18 | 0 | 1.36 | 0.88 | 0.43 |
| 3.65 | 0.75 | 0.57 | 0 | 0.46 | 0.96 | 0.09 |
| 3.75 | 0.84 | 0.23 | 0.01 | 0.03 | 0.82 | 0.02 |
| 3.85 | 1.14 | 0.10 | 0.03 | 0.08 | 0.55 | 0 |
| 3.95 | 1.45 | 0.02 | 0.09 | 0.17 | 0.39 | 0 |
| 4.05 | 1.88 | 0.01 | 0.27 | 0.35 | 0.16 | 0.02 |
| 4.15 | 2.32 | 0 | 0.48 | 0.72 | 0.06 | 0.15 |
| 4.25 | 2.77 | 0 | 0.71 | 1.11 | 0.02 | 0.62 |
| 4.35 | 2.66 | 0 | 0.79 | 1.65 | 0.01 | 1.56 |
| 4.45 | 2.27 | 0 | 0.70 | 2.04 | 0.01 | 2.64 |
| 4.55 | 1.64 | 0 | 0.58 | 2.11 | 0.04 | 2.69 |
| 4.65 | 1.03 | 0 | 0.62 | 1.91 | 0.20 | 1.91 |
| 4.75 | 0.71 | 0.03 | 0.86 | 1.79 | 0.51 | 1.06 |
| 4.85 | 0.59 | 0.06 | 1.14 | 1.43 | 0.99 | 0.48 |
| 4.95 | 0.82 | 0.20 | 1.35 | 1.25 | 1.34 | 0.54 |
| 5.05 | 1.10 | 0.44 | 1.27 | 0.80 | 1.22 | 1.10 |
| 5.15 | 1.44 | 1.01 | 1.15 | 0.66 | 0.91 | 2.00 |
| 5.25 | 1.65 | 1.84 | 1.04 | 0.89 | 0.74 | 2.91 |
| 5.35 | 1.89 | 2.77 | 0.84 | 1.53 | 0.79 | 3.45 |
| 5.45 | 1.89 | 3.40 | 0.60 | 2.54 | 1.05 | 3.68 |
| 5.55 | 1.76 | 3.52 | 0.43 | 3.06 | 1.32 | 3.01 |
| 5.65 | 1.50 | 2.94 | 0.34 | 3.14 | 1.51 | 1.83 |
| 5.75 | 1.25 | 2.26 | 0.33 | 3.08 | 1.46 | 0.71 |
| 5.85 | 1.17 | 1.48 | 0.38 | 2.58 | 1.33 | 0.20 |
| 5.95 | 0.96 | 0.95 | 0.49 | 1.93 | 1.05 | 0.05 |

At 1700 K:

| r (Å) | Ga–Ga | Ga–Lu | Ga–W | Lu–Lu | Lu–W | W–W |
| --- | --- | --- | --- | --- | --- | --- |
| 2.05 | 0.01 | 0 | 0 | 0 | 0 | 0 |
| 2.15 | 0.06 | 0 | 0 | 0 | 0 | 0 |
| 2.25 | 0.55 | 0 | 0.02 | 0 | 0 | 0 |
| 2.35 | 1.66 | 0 | 0.23 | 0 | 0 | 0.04 |
| 2.45 | 2.80 | 0.07 | 0.68 | 0 | 0 | 0.47 |
| 2.55 | 2.99 | 0.47 | 1.34 | 0 | 0 | 2.16 |
| 2.65 | 2.46 | 1.56 | 1.44 | 0 | 0.01 | 4.95 |
| 2.75 | 2.09 | 3.78 | 1.27 | 0.01 | 0.05 | 6.74 |
| 2.85 | 1.16 | 5.94 | 1.03 | 0.11 | 0.19 | 6.13 |
| 2.95 | 1.03 | 6.95 | 0.70 | 0.39 | 0.48 | 4.30 |
| 3.05 | 0.88 | 6.64 | 0.48 | 1.06 | 0.71 | 3.17 |
| 3.15 | 0.96 | 5.70 | 0.27 | 2.23 | 1.00 | 3.00 |
| 3.25 | 0.95 | 4.50 | 0.12 | 3.08 | 1.05 | 2.63 |
| 3.35 | 0.98 | 3.30 | 0.05 | 2.94 | 1.14 | 1.95 |
| 3.45 | 0.99 | 2.39 | 0.01 | 2.73 | 1.05 | 1.24 |
| 3.55 | 0.89 | 1.48 | 0.01 | 1.69 | 0.92 | 0.61 |
| 3.65 | 0.86 | 0.97 | 0 | 0.87 | 0.82 | 0.23 |
| 3.75 | 0.96 | 0.60 | 0.02 | 0.36 | 0.75 | 0.07 |
| 3.85 | 1.06 | 0.31 | 0.05 | 0.21 | 0.58 | 0.02 |
| 3.95 | 1.38 | 0.12 | 0.14 | 0.21 | 0.40 | 0.02 |
| 4.05 | 1.71 | 0.07 | 0.28 | 0.36 | 0.26 | 0.07 |
| 4.15 | 2.04 | 0.03 | 0.47 | 0.75 | 0.13 | 0.26 |
| 4.25 | 2.13 | 0.01 | 0.61 | 1.21 | 0.05 | 0.71 |
| 4.35 | 2.29 | 0 | 0.68 | 1.46 | 0.04 | 1.51 |
| 4.45 | 2.14 | 0 | 0.67 | 1.60 | 0.04 | 2.21 |
| 4.55 | 1.82 | 0.01 | 0.66 | 1.77 | 0.13 | 2.42 |
| 4.65 | 1.42 | 0.03 | 0.70 | 1.60 | 0.29 | 1.94 |
| 4.75 | 1.09 | 0.07 | 0.84 | 1.61 | 0.53 | 1.27 |
| 4.85 | 0.89 | 0.14 | 1.02 | 1.43 | 0.87 | 0.81 |
| 4.95 | 0.98 | 0.32 | 1.19 | 1.27 | 1.06 | 0.72 |
| 5.05 | 1.08 | 0.62 | 1.23 | 1.10 | 1.09 | 1.17 |
| 5.15 | 1.35 | 1.07 | 1.15 | 1.01 | 0.97 | 1.90 |
| 5.25 | 1.51 | 1.67 | 1.03 | 1.24 | 0.89 | 2.67 |
| 5.35 | 1.62 | 2.32 | 0.86 | 1.69 | 0.96 | 3.23 |
| 5.45 | 1.76 | 2.72 | 0.70 | 2.23 | 1.07 | 3.35 |
| 5.55 | 1.70 | 2.99 | 0.54 | 2.43 | 1.24 | 2.93 |
| 5.65 | 1.52 | 2.79 | 0.39 | 2.84 | 1.40 | 2.00 |
| 5.75 | 1.40 | 2.33 | 0.36 | 2.74 | 1.40 | 1.09 |
| 5.85 | 1.26 | 1.75 | 0.39 | 2.46 | 1.24 | 0.46 |
| 5.95 | 1.09 | 1.26 | 0.45 | 1.95 | 1.02 | 0.16 |

At 2175 K:

| r (Å) | Ga–Ga | Ga–Lu | Ga–W | Lu–Lu | Lu–W | W–W |
| --- | --- | --- | --- | --- | --- | --- |
| 2.05 | 0.02 | 0 | 0 | 0 | 0 | 0 |
| 2.15 | 0.15 | 0 | 0 | 0 | 0 | 0 |
| 2.25 | 0.59 | 0 | 0.05 | 0 | 0 | 0.01 |
| 2.35 | 1.51 | 0.02 | 0.25 | 0 | 0 | 0.13 |
| 2.45 | 2.25 | 0.20 | 0.74 | 0 | 0 | 0.83 |
| 2.55 | 2.79 | 0.80 | 1.16 | 0 | 0 | 2.57 |
| 2.65 | 2.55 | 1.96 | 1.39 | 0 | 0.02 | 4.51 |
| 2.75 | 2.02 | 3.75 | 1.25 | 0.04 | 0.09 | 5.80 |
| 2.85 | 1.59 | 5.50 | 1.09 | 0.07 | 0.24 | 5.65 |
| 2.95 | 1.17 | 6.09 | 0.68 | 0.35 | 0.47 | 4.72 |
| 3.05 | 1.00 | 6.15 | 0.50 | 1.00 | 0.70 | 3.53 |
| 3.15 | 0.84 | 5.57 | 0.29 | 1.76 | 0.95 | 2.96 |
| 3.25 | 0.98 | 4.36 | 0.18 | 2.45 | 1.08 | 2.52 |
| 3.35 | 0.92 | 3.38 | 0.08 | 2.84 | 1.03 | 1.91 |
| 3.45 | 0.96 | 2.40 | 0.04 | 2.58 | 1.03 | 1.35 |
| 3.55 | 0.99 | 1.67 | 0.02 | 2.04 | 0.97 | 0.83 |
| 3.65 | 1.00 | 1.22 | 0.01 | 1.28 | 0.82 | 0.42 |
| 3.75 | 1.07 | 0.79 | 0.02 | 0.72 | 0.73 | 0.19 |
| 3.85 | 1.11 | 0.51 | 0.09 | 0.38 | 0.57 | 0.10 |
| 3.95 | 1.30 | 0.27 | 0.16 | 0.36 | 0.41 | 0.06 |
| 4.05 | 1.60 | 0.19 | 0.29 | 0.49 | 0.27 | 0.15 |
| 4.15 | 1.76 | 0.12 | 0.41 | 0.88 | 0.15 | 0.36 |
| 4.25 | 2.04 | 0.07 | 0.52 | 1.09 | 0.10 | 0.79 |
| 4.35 | 2.04 | 0.04 | 0.60 | 1.22 | 0.08 | 1.33 |
| 4.45 | 1.98 | 0.03 | 0.68 | 1.60 | 0.08 | 1.89 |
| 4.55 | 1.76 | 0.04 | 0.70 | 1.58 | 0.14 | 2.07 |
| 4.65 | 1.59 | 0.08 | 0.76 | 1.48 | 0.32 | 1.88 |
| 4.75 | 1.27 | 0.13 | 0.85 | 1.53 | 0.52 | 1.51 |
| 4.85 | 1.16 | 0.21 | 1.00 | 1.36 | 0.77 | 1.08 |
| 4.95 | 1.11 | 0.40 | 1.11 | 1.27 | 0.92 | 1.00 |
| 5.05 | 1.13 | 0.64 | 1.20 | 1.15 | 1.06 | 1.30 |
| 5.15 | 1.27 | 1.03 | 1.12 | 1.13 | 1.02 | 1.77 |
| 5.25 | 1.42 | 1.45 | 0.96 | 1.42 | 0.99 | 2.32 |
| 5.35 | 1.52 | 1.92 | 0.86 | 1.72 | 1.01 | 2.81 |
| 5.45 | 1.61 | 2.26 | 0.75 | 2.00 | 1.05 | 2.95 |
| 5.55 | 1.68 | 2.50 | 0.61 | 2.27 | 1.16 | 2.78 |
| 5.65 | 1.55 | 2.54 | 0.48 | 2.52 | 1.33 | 2.19 |
| 5.75 | 1.41 | 2.29 | 0.44 | 2.51 | 1.31 | 1.50 |
| 5.85 | 1.30 | 1.91 | 0.43 | 2.34 | 1.25 | 0.84 |
| 5.95 | 1.18 | 1.50 | 0.47 | 1.97 | 1.06 | 0.45 |

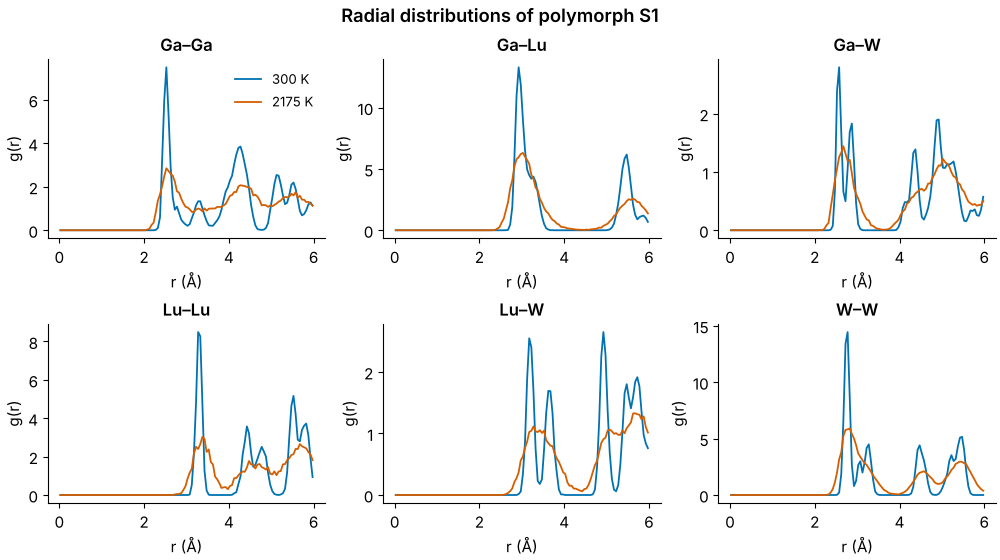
The radial distribution of each pair of elements in polymorph S1, at 300 and 2175 K.

The number of neighbours is the integral of 4πr²ρ g(r) out to the minimum after the first peak, on the finer steps. A peak under 0.8 doesn't count, and a pair is left out unless g(r), smoothed, then falls to under 1 and under 0.6 of the peak within the range gathered.

| T (K) | Pair | Peak (Å) | Height | Minimum (Å) | Of the second round the first | Of the first round the second |
| --- | --- | --- | --- | --- | --- | --- |
| 300 | Ga–Ga | 2.53 | 7.5 | 3.05 | 2.50 | 2.50 |
| 775 | Ga–Ga | 2.53 | 4.8 | 3.00 | 2.41 | 2.41 |
| 1250 | Ga–Ga | 2.53 | 4.0 | 3.05 | 2.43 | 2.43 |
| 1700 | Ga–Ga | 2.58 | 3.2 | 3.65 | 3.89 | 3.89 |
| 2175 | Ga–Ga | 2.53 | 2.9 | 3.20 | 2.68 | 2.68 |
| 300 | Ga–Lu | 2.93 | 13.3 | 3.90 | 5.00 | 10.00 |
| 775 | Ga–Lu | 2.93 | 9.5 | 4.10 | 5.00 | 10.00 |
| 1250 | Ga–Lu | 2.98 | 8.2 | 4.35 | 5.00 | 10.00 |
| 1700 | Ga–Lu | 2.93 | 7.0 | 4.45 | 5.00 | 10.00 |
| 2175 | Ga–Lu | 3.03 | 6.3 | 4.50 | 5.00 | 10.00 |
| 300 | Ga–W | 2.58 | 2.8 | 2.75 | 1.06 | 0.70 |
| 775 | Ga–W | 2.58 | 1.9 | 3.60 | 2.00 | 1.33 |
| 1250 | Ga–W | 2.62 | 1.6 | 3.60 | 2.00 | 1.33 |
| 1700 | Ga–W | 2.58 | 1.5 | 3.60 | 2.00 | 1.33 |
| 2175 | Ga–W | 2.68 | 1.4 | 3.65 | 2.00 | 1.34 |
| 300 | Lu–Lu | 3.28 | 8.5 | 3.70 | 2.00 | 2.00 |
| 775 | Lu–Lu | 3.28 | 5.2 | 3.80 | 2.00 | 2.00 |
| 1250 | Lu–Lu | 3.38 | 4.1 | 3.85 | 2.00 | 2.00 |
| 1700 | Lu–Lu | 3.23 | 3.2 | 3.90 | 2.03 | 2.03 |
| 2175 | Lu–Lu | 3.38 | 3.0 | 3.95 | 2.06 | 2.06 |
| 300 | Lu–W | 3.18 | 2.5 | 3.45 | 2.02 | 0.67 |
| 775 | Lu–W | 3.23 | 1.7 | 4.40 | 4.00 | 1.33 |
| 1250 | Lu–W | 3.33 | 1.3 | 4.45 | 4.00 | 1.33 |
| 1700 | Lu–W | 3.33 | 1.2 | 4.40 | 3.99 | 1.33 |
| 2175 | Lu–W | 3.28 | 1.1 | 4.40 | 3.99 | 1.33 |
| 775 | W–W | 2.78 | 9.5 | 3.90 | 11.33 | 11.33 |
| 1250 | W–W | 2.78 | 7.7 | 3.90 | 11.33 | 11.33 |
| 1700 | W–W | 2.78 | 6.8 | 3.95 | 11.34 | 11.34 |
| 2175 | W–W | 2.83 | 5.9 | 3.95 | 11.33 | 11.33 |

## Vibrational spectra

Each element's spectrum is the power of the Fourier transform of its velocities, in overlapping windows of 4 ps, with the frequencies corrected for the time step. For comparison the 648 harmonic modes of the same box were found at 0 K by finite displacements, up to 8.3 THz, and none is imaginary beyond 0.3i THz. The difference between the two is from expansion and anharmonic motion.

The spectrum of Ga in 1/THz, smoothed by a Gaussian of σ = 0.15 THz, up to 9.4 THz and without the empty rows:

| THz | Harmonic | 300 K | 775 K | 1250 K | 1700 K | 2175 K |
| --- | --- | --- | --- | --- | --- | --- |
| 0.12 | 0.004 | 0.000 | 0.000 | 0.001 | 0.001 | 0.002 |
| 0.38 | 0.000 | 0.000 | 0.000 | 0.002 | 0.002 | 0.004 |
| 0.62 | 0.000 | 0.000 | 0.001 | 0.005 | 0.005 | 0.007 |
| 0.88 | 0.000 | 0.001 | 0.002 | 0.008 | 0.010 | 0.016 |
| 1.12 | 0.001 | 0.003 | 0.007 | 0.017 | 0.023 | 0.037 |
| 1.38 | 0.007 | 0.008 | 0.019 | 0.037 | 0.051 | 0.073 |
| 1.62 | 0.013 | 0.023 | 0.048 | 0.084 | 0.107 | 0.120 |
| 1.88 | 0.049 | 0.083 | 0.114 | 0.138 | 0.154 | 0.148 |
| 2.12 | 0.136 | 0.151 | 0.171 | 0.150 | 0.152 | 0.138 |
| 2.38 | 0.160 | 0.162 | 0.154 | 0.127 | 0.129 | 0.125 |
| 2.62 | 0.142 | 0.133 | 0.102 | 0.113 | 0.122 | 0.132 |
| 2.88 | 0.104 | 0.099 | 0.080 | 0.119 | 0.135 | 0.156 |
| 3.12 | 0.076 | 0.074 | 0.090 | 0.142 | 0.162 | 0.167 |
| 3.38 | 0.086 | 0.078 | 0.128 | 0.175 | 0.166 | 0.150 |
| 3.62 | 0.131 | 0.132 | 0.172 | 0.169 | 0.140 | 0.136 |
| 3.88 | 0.179 | 0.175 | 0.163 | 0.141 | 0.130 | 0.131 |
| 4.12 | 0.138 | 0.173 | 0.140 | 0.130 | 0.127 | 0.128 |
| 4.38 | 0.180 | 0.169 | 0.132 | 0.118 | 0.121 | 0.126 |
| 4.62 | 0.214 | 0.147 | 0.111 | 0.111 | 0.123 | 0.136 |
| 4.88 | 0.119 | 0.113 | 0.100 | 0.116 | 0.146 | 0.178 |
| 5.12 | 0.100 | 0.094 | 0.120 | 0.154 | 0.205 | 0.232 |
| 5.38 | 0.090 | 0.124 | 0.193 | 0.227 | 0.244 | 0.249 |
| 5.62 | 0.210 | 0.226 | 0.277 | 0.259 | 0.221 | 0.222 |
| 5.88 | 0.364 | 0.277 | 0.272 | 0.225 | 0.195 | 0.182 |
| 6.12 | 0.283 | 0.215 | 0.217 | 0.189 | 0.176 | 0.144 |
| 6.38 | 0.142 | 0.202 | 0.198 | 0.165 | 0.137 | 0.118 |
| 6.62 | 0.224 | 0.250 | 0.170 | 0.125 | 0.104 | 0.117 |
| 6.88 | 0.229 | 0.184 | 0.096 | 0.084 | 0.110 | 0.128 |
| 7.12 | 0.050 | 0.061 | 0.045 | 0.078 | 0.142 | 0.120 |
| 7.38 | 0.002 | 0.015 | 0.062 | 0.130 | 0.139 | 0.090 |
| 7.62 | 0.000 | 0.044 | 0.157 | 0.163 | 0.092 | 0.060 |
| 7.88 | 0.039 | 0.187 | 0.205 | 0.114 | 0.053 | 0.041 |
| 8.12 | 0.328 | 0.237 | 0.124 | 0.055 | 0.034 | 0.030 |
| 8.38 | 0.190 | 0.106 | 0.044 | 0.028 | 0.023 | 0.023 |
| 8.62 | 0.008 | 0.019 | 0.019 | 0.018 | 0.017 | 0.019 |
| 8.88 | 0.000 | 0.007 | 0.010 | 0.012 | 0.014 | 0.015 |
| 9.12 | 0.000 | 0.004 | 0.007 | 0.010 | 0.011 | 0.013 |
| 9.38 | 0.000 | 0.002 | 0.005 | 0.008 | 0.009 | 0.010 |

The spectrum of Lu in 1/THz, smoothed by a Gaussian of σ = 0.15 THz, up to 9.4 THz and without the empty rows:

| THz | Harmonic | 300 K | 775 K | 1250 K | 1700 K | 2175 K |
| --- | --- | --- | --- | --- | --- | --- |
| 0.12 | 0.011 | 0.000 | 0.000 | 0.000 | 0.000 | 0.001 |
| 0.38 | 0.001 | 0.000 | 0.000 | 0.001 | 0.002 | 0.003 |
| 0.62 | 0.000 | 0.000 | 0.001 | 0.002 | 0.004 | 0.007 |
| 0.88 | 0.000 | 0.001 | 0.003 | 0.007 | 0.011 | 0.022 |
| 1.12 | 0.003 | 0.007 | 0.015 | 0.024 | 0.034 | 0.068 |
| 1.38 | 0.018 | 0.021 | 0.044 | 0.069 | 0.100 | 0.163 |
| 1.62 | 0.039 | 0.073 | 0.123 | 0.175 | 0.245 | 0.288 |
| 1.88 | 0.155 | 0.273 | 0.335 | 0.326 | 0.408 | 0.372 |
| 2.12 | 0.502 | 0.536 | 0.520 | 0.422 | 0.437 | 0.364 |
| 2.38 | 0.599 | 0.547 | 0.445 | 0.409 | 0.363 | 0.316 |
| 2.62 | 0.362 | 0.373 | 0.289 | 0.340 | 0.303 | 0.301 |
| 2.88 | 0.232 | 0.266 | 0.252 | 0.296 | 0.294 | 0.340 |
| 3.12 | 0.239 | 0.226 | 0.263 | 0.315 | 0.337 | 0.373 |
| 3.38 | 0.276 | 0.244 | 0.303 | 0.364 | 0.335 | 0.316 |
| 3.62 | 0.342 | 0.293 | 0.338 | 0.327 | 0.257 | 0.227 |
| 3.88 | 0.325 | 0.266 | 0.272 | 0.229 | 0.186 | 0.164 |
| 4.12 | 0.195 | 0.199 | 0.182 | 0.152 | 0.129 | 0.116 |
| 4.38 | 0.164 | 0.153 | 0.121 | 0.092 | 0.086 | 0.085 |
| 4.62 | 0.122 | 0.110 | 0.077 | 0.062 | 0.065 | 0.065 |
| 4.88 | 0.066 | 0.074 | 0.054 | 0.049 | 0.056 | 0.062 |
| 5.12 | 0.037 | 0.041 | 0.042 | 0.049 | 0.064 | 0.068 |
| 5.38 | 0.024 | 0.037 | 0.056 | 0.065 | 0.069 | 0.065 |
| 5.62 | 0.060 | 0.067 | 0.078 | 0.065 | 0.053 | 0.050 |
| 5.88 | 0.101 | 0.071 | 0.065 | 0.044 | 0.036 | 0.035 |
| 6.12 | 0.054 | 0.040 | 0.036 | 0.027 | 0.026 | 0.025 |
| 6.38 | 0.016 | 0.022 | 0.022 | 0.019 | 0.018 | 0.018 |
| 6.62 | 0.017 | 0.019 | 0.015 | 0.013 | 0.012 | 0.014 |
| 6.88 | 0.014 | 0.011 | 0.008 | 0.008 | 0.010 | 0.012 |
| 7.12 | 0.002 | 0.003 | 0.004 | 0.006 | 0.009 | 0.010 |
| 7.38 | 0.000 | 0.001 | 0.004 | 0.006 | 0.009 | 0.008 |
| 7.62 | 0.000 | 0.002 | 0.005 | 0.007 | 0.007 | 0.006 |
| 7.88 | 0.001 | 0.005 | 0.006 | 0.005 | 0.005 | 0.005 |
| 8.12 | 0.006 | 0.006 | 0.004 | 0.003 | 0.004 | 0.004 |
| 8.38 | 0.004 | 0.003 | 0.002 | 0.003 | 0.003 | 0.003 |
| 8.62 | 0.000 | 0.001 | 0.001 | 0.002 | 0.002 | 0.003 |
| 8.88 | 0.000 | 0.001 | 0.001 | 0.002 | 0.002 | 0.002 |
| 9.12 | 0.000 | 0.000 | 0.001 | 0.001 | 0.002 | 0.002 |
| 9.38 | 0.000 | 0.000 | 0.001 | 0.001 | 0.001 | 0.002 |

The spectrum of W in 1/THz, smoothed by a Gaussian of σ = 0.15 THz, up to 9.4 THz and without the empty rows:

| THz | Harmonic | 300 K | 775 K | 1250 K | 1700 K | 2175 K |
| --- | --- | --- | --- | --- | --- | --- |
| 0.12 | 0.011 | 0.000 | 0.000 | 0.000 | 0.000 | 0.000 |
| 0.38 | 0.001 | 0.000 | 0.000 | 0.000 | 0.000 | 0.001 |
| 0.62 | 0.000 | 0.000 | 0.000 | 0.001 | 0.001 | 0.002 |
| 0.88 | 0.000 | 0.001 | 0.002 | 0.003 | 0.003 | 0.010 |
| 1.12 | 0.004 | 0.007 | 0.012 | 0.014 | 0.012 | 0.026 |
| 1.38 | 0.019 | 0.016 | 0.026 | 0.026 | 0.027 | 0.045 |
| 1.62 | 0.019 | 0.027 | 0.038 | 0.037 | 0.048 | 0.062 |
| 1.88 | 0.035 | 0.049 | 0.057 | 0.051 | 0.066 | 0.076 |
| 2.12 | 0.058 | 0.066 | 0.073 | 0.063 | 0.079 | 0.090 |
| 2.38 | 0.060 | 0.072 | 0.080 | 0.074 | 0.095 | 0.106 |
| 2.62 | 0.080 | 0.077 | 0.082 | 0.090 | 0.118 | 0.131 |
| 2.88 | 0.073 | 0.084 | 0.095 | 0.110 | 0.142 | 0.195 |
| 3.12 | 0.106 | 0.097 | 0.108 | 0.144 | 0.210 | 0.281 |
| 3.38 | 0.121 | 0.118 | 0.150 | 0.231 | 0.316 | 0.346 |
| 3.62 | 0.168 | 0.207 | 0.264 | 0.348 | 0.397 | 0.371 |
| 3.88 | 0.305 | 0.357 | 0.385 | 0.424 | 0.411 | 0.358 |
| 4.12 | 0.424 | 0.452 | 0.430 | 0.417 | 0.352 | 0.324 |
| 4.38 | 0.450 | 0.452 | 0.389 | 0.352 | 0.286 | 0.276 |
| 4.62 | 0.386 | 0.382 | 0.305 | 0.282 | 0.243 | 0.224 |
| 4.88 | 0.280 | 0.290 | 0.242 | 0.218 | 0.203 | 0.197 |
| 5.12 | 0.243 | 0.210 | 0.203 | 0.190 | 0.191 | 0.199 |
| 5.38 | 0.168 | 0.164 | 0.186 | 0.199 | 0.194 | 0.191 |
| 5.62 | 0.185 | 0.169 | 0.205 | 0.208 | 0.179 | 0.153 |
| 5.88 | 0.226 | 0.193 | 0.211 | 0.182 | 0.140 | 0.095 |
| 6.12 | 0.230 | 0.176 | 0.174 | 0.123 | 0.087 | 0.051 |
| 6.38 | 0.133 | 0.129 | 0.111 | 0.066 | 0.044 | 0.031 |
| 6.62 | 0.098 | 0.082 | 0.050 | 0.027 | 0.023 | 0.025 |
| 6.88 | 0.041 | 0.031 | 0.015 | 0.013 | 0.020 | 0.024 |
| 7.12 | 0.002 | 0.005 | 0.007 | 0.012 | 0.023 | 0.021 |
| 7.38 | 0.000 | 0.002 | 0.010 | 0.018 | 0.021 | 0.016 |
| 7.62 | 0.000 | 0.006 | 0.020 | 0.021 | 0.015 | 0.011 |
| 7.88 | 0.004 | 0.022 | 0.024 | 0.015 | 0.010 | 0.008 |
| 8.12 | 0.037 | 0.028 | 0.015 | 0.008 | 0.007 | 0.007 |
| 8.38 | 0.021 | 0.012 | 0.006 | 0.005 | 0.005 | 0.006 |
| 8.62 | 0.001 | 0.003 | 0.003 | 0.004 | 0.004 | 0.005 |
| 8.88 | 0.000 | 0.001 | 0.002 | 0.003 | 0.004 | 0.004 |
| 9.12 | 0.000 | 0.001 | 0.002 | 0.002 | 0.003 | 0.004 |
| 9.38 | 0.000 | 0.001 | 0.001 | 0.002 | 0.002 | 0.003 |

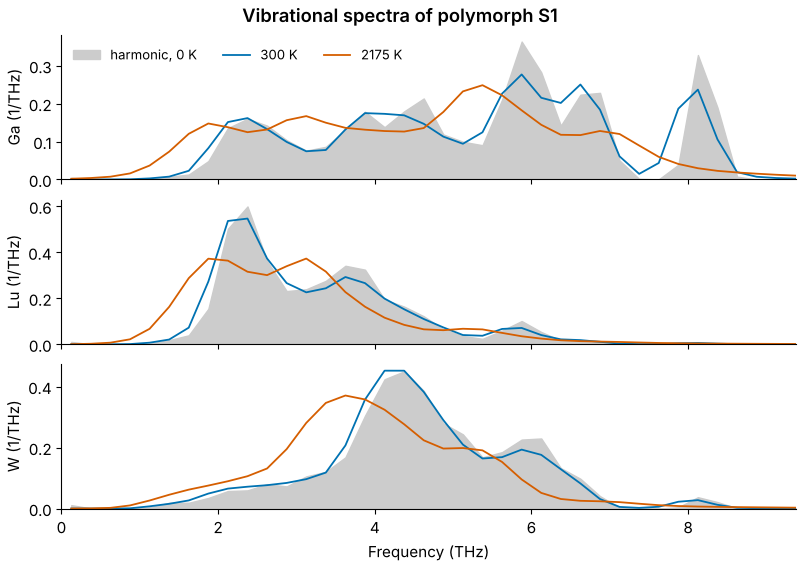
Each element's vibrational spectrum in polymorph S1, from its velocities at 300 and 2175 K, over the harmonic spectrum of the same box at 0 K (grey). Each curve has an area of 1.

Each element's mean frequency is the first moment of its spectrum before smoothing, from 0.2 THz to a quarter above the highest harmonic mode. Broad tails count in it, so it can rise while the peaks fall. The table has it in THz, with the error from the scatter between parts of the run, and its change from the harmonic one.

| Element | Harmonic | 300 K | 775 K | 1250 K | 1700 K | 2175 K |
| --- | --- | --- | --- | --- | --- | --- |
| Ga | 5.27 | 5.26 ± 0.05 (−0.2%) | 5.12 ± 0.03 (−2.8%) | 4.89 ± 0.02 (−7.2%) | 4.74 ± 0.02 (−10.0%) | 4.62 ± 0.03 (−12.3%) |
| Lu | 3.27 | 3.21 ± 0.02 (−2.0%) | 3.18 ± 0.01 (−2.8%) | 3.12 ± 0.01 (−4.7%) | 3.04 ± 0.02 (−7.2%) | 3.00 ± 0.03 (−8.4%) |
| W | 4.61 | 4.55 ± 0.03 (−1.4%) | 4.46 ± 0.01 (−3.2%) | 4.34 ± 0.02 (−5.9%) | 4.18 ± 0.02 (−9.3%) | 4.03 ± 0.03 (−12.6%) |
